# The statistical mechanics of LiCrGaCuCl6

The nominal charges in LiCrGaCuCl6 are Li +1, Cr +3, Ga +1, Cu +1 and Cl -1. This works out the orderings within each of its polymorphs, which polymorph is lowest at each temperature, and whether it would split into other compounds. These energies come from a learned interatomic potential, not from DFT, and are for static structures at zero pressure. Heights are in meV per atom above the lowest state that the search found. A structure is given by its space group, its conventional cell in Å and degrees, and one atom of each site, with its Wyckoff position and fractional coordinates. Wave vectors and meshes refer to the primitive cell that was calculated, which isn't always the one printed. An atom's neighbours are those within 1.2 times the distance of its nearest, with each distance scaled by the two atoms' covalent radii, and any within the sum of those radii.

## Exchanges

The energy in eV to exchange two atoms and relax, from the cheapest to the dearest exchange tried:
In S1, in a cell of 60 atoms: Li with Cr, 0.37 to 0.61; Li with Cu, 0.21 to 0.26; Li with Ga, 1.38 to 3.62; Cr with Cu, 0.56 to 1.24; Cr with Ga, 2.02 to 2.22; Cu with Ga, 1.20 to 3.64.
In S2, in a cell of 60 atoms: Li with Cr, 0.36 to 0.59; Li with Cu, 0.23 to 0.25; Li with Ga, 1.30 to 3.15; Cr with Cu, 0.38 to 1.12; Cr with Ga, 2.15 to 2.95; Cu with Ga, 1.25 to 2.61.
In S4, in a cell of 60 atoms: Li with Cr, 0.36 to 0.65; Li with Cu, 0.20 to 0.27; Li with Ga, 1.38 to 2.87; Cr with Cu, 0.49 to 1.30; Cr with Ga, 1.99 to 2.22; Cu with Ga, 0.98 to 3.53.
In S5, in a cell of 60 atoms: Li with Cr, 0.36 to 0.58; Li with Cu, 0.22 to 0.25; Li with Ga, 1.31 to 3.19; Cr with Cu, 0.46 to 0.79; Cr with Ga, 2.12 to 2.89; Cu with Ga, 1.38 to 2.44.
In S6, in a cell of 60 atoms: Li with Cr, 0.35 to 0.64; Li with Cu, 0.21 to 0.29; Li with Ga, 1.36 to 2.79; Cr with Cu, 0.55 to 1.32; Cr with Ga, 2.01 to 2.15; Cu with Ga, 0.99 to 3.01.
In S7, in a cell of 60 atoms: Li with Cr, 0.33 to 0.55; Li with Cu, 0.20 to 0.26; Li with Ga, 1.26 to 3.56; Cr with Cu, 0.53 to 0.82; Cr with Ga, 1.96 to 2.20; Cu with Ga, 1.28 to 3.22.
In S8, in a cell of 60 atoms: Li with Cr, 0.34 to 0.55; Li with Cu, 0.18 to 0.25; Li with Ga, 1.23 to 2.93; Cr with Cu, 0.53 to 0.87; Cr with Ga, 1.96 to 2.20; Cu with Ga, 0.99 to 3.37.
In S9, in a cell of 60 atoms: Li with Cr, 0.33 to 0.49; Li with Cu, 0.17 to 0.26; Li with Ga, 1.26 to 2.92; Cr with Cu, 0.49 to 0.97; Cr with Ga, 1.95 to 2.20; Cu with Ga, 0.98 to 3.37.
In S10, in a cell of 60 atoms: Li with Cr, 0.32 to 0.54; Li with Cu, 0.21 to 0.26; Li with Ga, 1.25 to 2.76; Cr with Cu, 0.48 to 0.74; Cr with Ga, 1.98 to 2.12; Cu with Ga, 0.97 to 3.34.
In S11, in a cell of 60 atoms: Li with Cr, 0.32 to 0.48; Li with Cu, 0.16 to 0.30; Li with Ga, 1.29 to 2.95; Cr with Cu, 0.50 to 0.86; Cr with Ga, 2.08 to 2.22; Cu with Ga, 1.60 to 3.55.
In S12, in a cell of 60 atoms: Li with Cr, 0.30 to 0.46; Li with Cu, 0.19 to 0.26; Li with Ga, 1.19 to 2.99; Cr with Cu, 0.48 to 0.75; Cr with Ga, 2.12 to 2.28; Cu with Ga, 0.97 to 3.45.
In S13, in a cell of 60 atoms: Li with Cr, 0.42 to 0.59; Li with Cu, 0.25 to 0.27; Li with Ga, 1.34 to 3.11; Cr with Cu, 0.41 to 1.03; Cr with Ga, 2.01 to 2.16; Cu with Ga, 0.99 to 3.32.
In S3991, in a cell of 30 atoms: Li with Cr, -1.23 to 1.55; Li with Cu, -0.13 to 0.70; Li with Ga, -0.20 to 1.33; Cr with Cu, 1.04 to 1.93; Cr with Ga, -0.63 to 0.46; Cu with Ga, 0.01 to 0.71.

## Framework F1

Framework F1 was taken from state S1. In its cell of 60 atoms, Li, Cu and Ga share sites, which gives 17153136 arrangements. With the shared sites taken as alike it has space group P1, and 3 symmetry operations map the cell on itself. 1689 distinct ones were relaxed. A lattice cluster expansion proposed most of them, by importance sampling, but every energy is the potential's own. In 1393 the atoms left the framework as they relaxed. Most random orderings don't keep this framework.

At 300 K, kT = 0.02585 eV. For F1, the 10 largest terms g exp(−ΔE/kT), with ΔE in eV for the cell of 60 atoms above its lowest ordering, and g the number of arrangements that an ordering stands for:
1 × exp(−0.0000/0.02585) = 1
3 × exp(−0.2128/0.02585) = 0.0007997
3 × exp(−0.2138/0.02585) = 0.000767
3 × exp(−0.2146/0.02585) = 0.0007442
3 × exp(−0.2149/0.02585) = 0.0007373
3 × exp(−0.2156/0.02585) = 0.000717
3 × exp(−0.2197/0.02585) = 0.0006109
3 × exp(−0.2530/0.02585) = 0.0001689
3 × exp(−0.2531/0.02585) = 0.0001677
3 × exp(−0.2534/0.02585) = 0.0001658
The other 1679 orderings add 0.0004661.
Z = 1.005, so F = −kT ln Z = -0.0001 eV for the cell, or 0.00 meV/atom. The mean ΔE is 0.0012 eV, so S = ln Z + ⟨ΔE⟩/kT = 0.005 + 0.046 = 0.051 k for the cell, against ln 17153136 = 16.658 k for a random arrangement.

At 900 K, kT = 0.07756 eV. For F1, the 10 largest terms g exp(−ΔE/kT), with ΔE in eV for the cell of 60 atoms above its lowest ordering, and g the number of arrangements that an ordering stands for:
1 × exp(−0.0000/0.07756) = 1
3 × exp(−0.2128/0.07756) = 0.1931
3 × exp(−0.2138/0.07756) = 0.1904
3 × exp(−0.2146/0.07756) = 0.1885
3 × exp(−0.2149/0.07756) = 0.1879
3 × exp(−0.2156/0.07756) = 0.1862
3 × exp(−0.2197/0.07756) = 0.1765
3 × exp(−0.2530/0.07756) = 0.115
3 × exp(−0.2531/0.07756) = 0.1147
3 × exp(−0.2534/0.07756) = 0.1143
The other 1679 orderings add 1.161.
Z = 3.628, so F = −kT ln Z = -0.0999 eV for the cell, or -1.67 meV/atom. The mean ΔE is 0.2207 eV, so S = ln Z + ⟨ΔE⟩/kT = 1.289 + 2.846 = 4.135 k for the cell, against ln 17153136 = 16.658 k for a random arrangement.

For F1 against temperature: the mean energy and the free energy of the arrangements (meV/atom above the lowest state, without vibrations), their entropy and heat capacity (k per atom), the lowest ordering's share, and the Warren–Cowley parameters of nearest shared sites (Li-Cu, Li-Ga, Cu-Ga), which are negative where unlike neighbours are commoner than by chance. Where the atoms' sizes differ much, that shell can miss the longer bonds, and since the parameters are normalised by the overall composition they can then pass their usual bounds. An ordering's symmetry copies count as arrangements here. A random arrangement's entropy is 0.278 k per atom.
100 K: E 0.0, F 0.0, S 0.000, C 0.000, lowest 100%, α 1.00 1.00 1.00
200 K: E 0.0, F 0.0, S 0.000, C 0.000, lowest 100%, α 1.00 1.00 1.00
300 K: E 0.0, F 0.0, S 0.001, C 0.007, lowest 99%, α 1.00 1.00 1.00
450 K: E +0.3, F -0.1, S 0.010, C 0.050, lowest 91%, α 1.00 1.00 1.00
600 K: E +1.3, F -0.3, S 0.031, C 0.092, lowest 69%, α 1.00 1.00 1.00
750 K: E +2.5, F -0.9, S 0.053, C 0.095, lowest 44%, α 1.00 1.00 1.00; 1.8% rests on samples worth 13 independent ones
900 K: E +3.7, F -1.7, S 0.069, C 0.080, lowest 28%, α 1.00 1.00 1.00; 4.1% rests on samples worth 17 independent ones
1050 K: E +4.6, F -2.6, S 0.080, C 0.064, lowest 17%, α 1.00 1.00 1.00; 6.7% rests on samples worth 22 independent ones
1200 K: E +5.3, F -3.7, S 0.088, C 0.050, lowest 12%, α 1.00 1.00 1.00; 9.3% rests on samples worth 28 independent ones
1500 K: E +6.4, F -6.1, S 0.097, C 0.033, lowest 5.9%, α 1.00 1.00 1.00; 14% rests on samples worth 39 independent ones
1800 K: E +7.1, F -8.7, S 0.102, C 0.023, lowest 3.5%, α 1.00 1.00 1.00; 18% rests on samples worth 48 independent ones

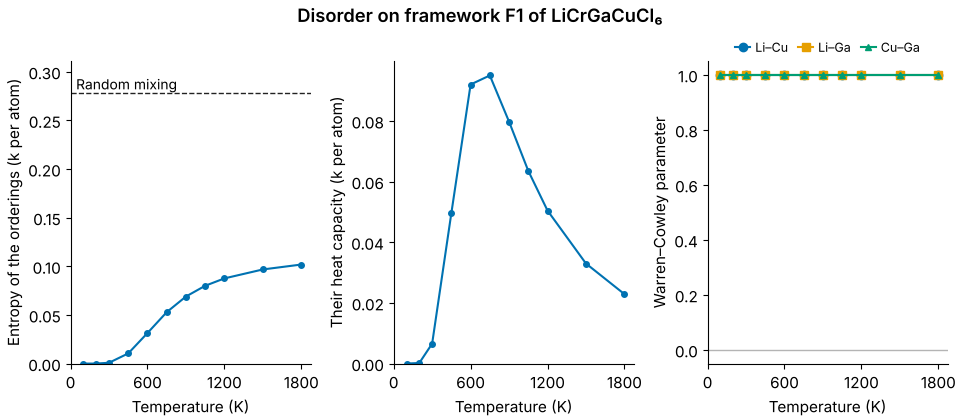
The orderings of framework F1 in equilibrium, without vibrations. Their entropy is 0.001 k per atom at 300 K and 0.069 at 900 K, against 0.278 for random mixing. A negative Warren–Cowley parameter means that unlike neighbours are commoner than by chance.

The lowest ordering of F1:
P1; a 6.285, b 6.290, c 13.380, α 90.5, β 101.1, γ 118.6
Li 0.058 0.993 0.984
Li 0.405 0.646 0.984
Cr 0.263 0.240 0.754
Cr 0.587 0.909 0.752
Ga 0.979 0.447 0.341
Ga 0.843 0.384 0.157
Cu 0.845 0.520 0.632
Cu 0.702 0.823 0.433
Cl 0.828 0.874 0.639
Cl 0.795 0.029 0.092
Cl 0.346 0.968 0.861
Cl 0.491 0.170 0.645
Cl 0.202 0.511 0.644
Cl 0.672 0.658 0.867
Cl 0.472 0.360 0.096
Cl 0.699 0.453 0.423
Cl 0.323 0.799 0.403
Cl 0.038 0.288 0.868
Cl 0.119 0.682 0.082
Cl 0.047 0.154 0.405
Li has 6 Cl at 2.46–2.74 Å; Cr has 6 Cl at 2.38–2.81 Å; Ga has 3 Cl at 2.23–2.26 Å; Cu has 3 or 4 Cl at 2.25–2.69 Å (uncounted ones from 2.74).
Volume 22.63 Å³/atom. Energy 0.0 meV/atom.

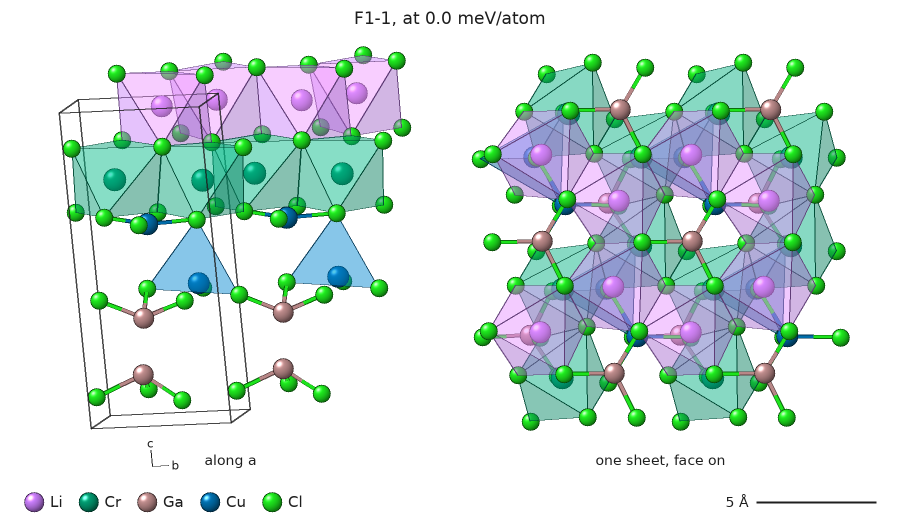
F1-1, at 0.0 meV/atom, seen along a (left) and as one sheet, face on (right), with its conventional cell outlined. Polyhedra are drawn round Li, Cr and Cu where four to nine neighbours enclose it.

The special quasirandom structure of F1, relaxed:
P1; a 11.153, b 11.298, c 13.491, α 69.5, β 87.5, γ 62.2
Li 0.353 0.306 0.986
Li 0.511 0.739 0.571
Li 0.600 0.402 0.809
Li 0.861 0.635 0.371
Li 0.778 0.396 0.563
Li 0.615 0.988 0.001
Cr 0.852 0.329 0.265
Cr 0.829 0.031 0.250
Cr 0.525 0.006 0.258
Cr 0.520 0.662 0.258
Cr 0.198 0.671 0.263
Cr 0.182 0.332 0.273
Ga 0.183 0.001 0.263
Ga 0.135 0.721 0.601
Ga 0.017 0.427 0.775
Ga 0.626 0.658 0.942
Ga 0.768 0.052 0.708
Ga 0.045 0.649 0.013
Cu 0.290 0.708 0.841
Cu 0.942 0.098 0.904
Cu 0.127 0.422 0.569
Cu 0.244 0.143 0.820
Cu 0.540 0.263 0.424
Cu 0.416 0.027 0.629
Cl 0.083 0.815 0.426
Cl 0.415 0.822 0.872
Cl 0.610 0.133 0.118
Cl 0.097 0.183 0.387
Cl 0.752 0.180 0.359
Cl 0.899 0.201 0.146
Cl 0.084 0.829 0.892
Cl 0.255 0.808 0.644
Cl 0.949 0.767 0.670
Cl 0.615 0.531 0.105
Cl 0.735 0.781 0.926
Cl 0.905 0.142 0.628
Cl 0.745 0.487 0.364
Cl 0.105 0.487 0.933
Cl 0.304 0.795 0.147
Cl 0.748 0.878 0.365
Cl 0.461 0.834 0.380
Cl 0.615 0.811 0.161
Cl 0.736 0.502 0.867
Cl 0.890 0.527 0.561
Cl 0.582 0.498 0.629
Cl 0.303 0.161 0.151
Cl 0.431 0.470 0.909
Cl 0.603 0.845 0.632
Cl 0.407 0.183 0.374
Cl 0.739 0.131 0.864
Cl 0.956 0.474 0.170
Cl 0.422 0.521 0.369
Cl 0.110 0.521 0.375
Cl 0.248 0.504 0.147
Cl 0.417 0.161 0.884
Cl 0.557 0.201 0.610
Cl 0.212 0.174 0.646
Cl 0.972 0.856 0.170
Cl 0.102 0.134 0.944
Cl 0.259 0.487 0.645
Li has 3 or 4 Cl at 2.25–2.63 Å; Cr has 5 or 6 Cl at 2.37–2.87 Å; Ga has 3 to 6 Cl at 2.15–3.29 Å (uncounted ones from 2.86); Cu has 2 to 4 Cl at 2.13–2.46 Å.
Volume 23.22 Å³/atom. Energy +87.9 meV/atom.

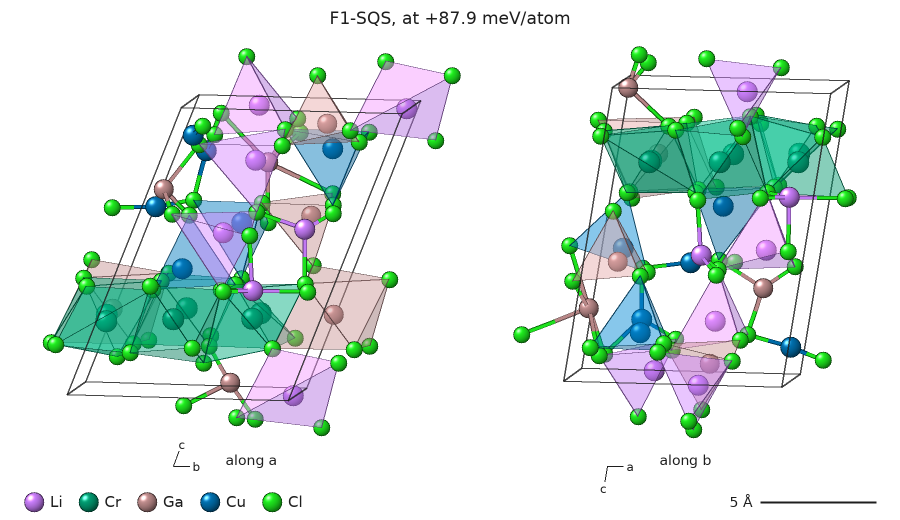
F1-SQS, at +87.9 meV/atom, seen along a (left) and along b (right), with its conventional cell outlined. Polyhedra are drawn round Li, Cr, Ga and Cu where four to nine neighbours enclose it.

## Competing phases

272 phases of these elements were relaxed in the same potential. They are known or predicted structures, some with an element swapped. The lowest mixture of them with the composition LiCrGaCuCl6, by shares of the atoms, with formation energies in eV per atom:
0.3000 of CrCl2 (C2/m), -1.2683
0.6000 of LiGaCl4 (P21/c), -1.5561
0.1000 of Cu (Fm-3m), 0.0000
The mixture's formation energy is -1.3142 and that of the lowest state of LiCrGaCuCl6 is -1.2474 eV per atom, so the crystal lies 66.7 meV/atom above the mixture at 0 K, without zero-point energy. At 0 K in this potential, LiCrGaCuCl6 is unstable against decomposition into CrCl2, LiGaCl4 and Cu. A competing phase that the list lacks would raise that height.

Other phases, with the space group that each started in, its formation energy in eV per atom and its height in meV per atom above that mixture's plane, which isn't unique, as the mixture has fewer phases than elements:
Li2CrCl4 (Imma) -1.719, 0
GaCu5 (P-62m) -0.096, 0
CrCl2 (Cmc21) -1.268, 0
GaCu18 (R-3) -0.029, +1
LiGaCl4 (I-4) -1.555, +2
GaCu7 (Fm-3m) -0.070, +2
CrCl2 (Pnnm) -1.266, +2
GaCu4 (Pnma) -0.113, +3
GaCu19 (P4/mmm) -0.026, +3
GaCu11 (Cmmm) -0.045, +3
Cu (P63/mmc) 0.003, +3
GaCu8 (I4/mmm) -0.060, +4
GaCu15 (P4/mmm) -0.032, +4
LiGaCl4 (P212121) -1.552, +5
LiCl (Fm-3m) -2.053, +5
GaCu3 (Pmmn) -0.138, +6
GaCu5 (Cmmm) -0.089, +7
Cu (P63/mmc) 0.008, +8
Li2CrCl4 (C2/m) -1.711, +8
GaCu3 (P63/mmc) -0.136, +9
LiCl (P63mc) -2.048, +10
Ga2Cu13 (P-1) -0.065, +12
GaCu3 (I4/mmm) -0.132, +12
Li6CrCl8 (Fm-3m) -1.887, +13
Li5CrCl8 (Cmmm) -1.839, +13
LiGaCl4 (Pnma) -1.536, +20
LiCr3Cl8 (R-3m) -1.402, +21
LiCl (P63/mmc) -2.034, +23
Ga3Cu8 (C2/m) -0.132, +25
Li3CrCl6 (P-31c) -1.741, +29
LiCrCl3 (R3c) -1.555, +29
LiGaCl3 (Pnma) -1.528, +30
Ga2Cu7 (P-62m) -0.098, +31
Ga4Cu9 (P-43m) -0.147, +31
GaCu4 (P213) -0.083, +32
CrGa2Cl8 (C2/m) -1.260, +35
LiGaCl3 (P21/m) -1.522, +36
Ga3Cu7 (P-1) -0.135, +38
CrCl3 (R-3) -1.297, +42
CrCl3 (C2/m) -1.296, +42
Ga3Cu13 (Amm2) -0.065, +43
Li4CuCl5 (R3m) -1.753, +48
GaCuCl4 (I-4) -1.077, +52
GaCuCl4 (P-42c) -1.076, +52
GaCuCl4 (Pna21) -1.075, +54
CrCl3 (P3212) -1.283, +55
LiCrCl4 (Imma) -1.522, +56
Li3CuCl4 (R3m) -1.680, +57
Ga5Cu13 (Pm) -0.095, +65
GaCl3 (P21/c) -1.240, +66
GaCl3 (C2/m) -1.237, +68
GaCl3 (P-1) -1.237, +68
GaCu2 (P-62m) -0.124, +69
Ga3Cl7 (Pna21) -1.187, +70
Li2CuCl3 (Imm2) -1.559, +71
GaCl2 (Pnna) -1.147, +78
GaCl2 (R3c) -1.141, +83
GaCu2 (Cmc21) -0.109, +84
GaCl2 (P-1) -1.140, +84
LiCrCl3 (C2/c) -1.498, +86
GaCl2 (I41/a) -1.136, +88
Ga7Cu10 (C2/m) -0.146, +92
Li6CuCl8 (Fm-3m) -1.758, +94
LiCuCl2 (I-42d) -1.317, +99
Ga3Cu5 (Cmcm) -0.113, +104
Ga9Cu11 (P2/m) -0.139, +121
Ga9Cu11 (C2/m) -0.138, +122
Li2CuCl3 (Pnma) -1.505, +125
Ga2Cu3 (C2/m) -0.103, +128
LiCu19 (P-1) 0.000, +128
LiGa4Cu15 (P4/mmm) -0.102, +142
Ga2CuCl8 (P21/c) -1.087, +144
Li2CrCl4 (C2/m) -1.570, +149
GaCu (C2/m) -0.136, +153
Ga2Cl3 (P21/c) -1.000, +160
LiCu15 (P4/mmm) 0.000, +160
LiGaCu14 (Amm2) -0.034, +163
LiCu15 (P-6m2) 0.006, +166
LiGa3Cu12 (P4/mmm) -0.095, +174
CuCl (F-43m) -0.595, +179
CuCl (P63mc) -0.595, +179
CuCl (R3m) -0.594, +180
GaCu (Pnma) -0.085, +203
LiCu11 (C2/m) -0.001, +213
GaCu2Cl6 (C2/c) -0.877, +220
LiCu2Cl4 (C2/c) -1.028, +224
LiGa2Cu8 (C2/m) -0.108, +230
CuCl (I4/m) -0.536, +238
Cu13Cl15 (Cm) -0.587, +242
Ga4Cu3 (C2/m) -0.081, +249
Cu16Cl19 (Cm) -0.585, +255
GaCl (C2/m) -0.804, +259
Ga3Cu2 (C2/c) -0.074, +272
LiGa2Cu6 (C2/m) -0.141, +273
Ga2Cu (P4/mmm) -0.110, +275
Ga3Cu2 (P-3m1) -0.072, +275
LiGa6Cu6 (Immm) -0.185, +280
LiCu2Cl4 (P-42m) -0.970, +281
LiCu8 (P-1) -0.001, +284
Ga2Cu (Fm-3m) -0.100, +285
Ga2Cu (I4/mcm) -0.100, +286
LiCuCl3 (P21/c) -1.152, +291
Cu3Cl4 (I-42m) -0.590, +294
LiGa2Cu5 (P4/mmm) -0.160, +305
LiGaCu6 (P-6m2) -0.085, +308
CrCu4 (I4/m) 0.167, +309
Cu5Cl7 (P-1) -0.591, +312
LiCu7 (P-1) -0.002, +318
Ga7Cu3 (Im-3m) -0.061, +343
LiGa8Cu6 (R-3) -0.128, +352
LiGa7Cu5 (Imm2) -0.150, +359
GaCl4 (P-1) -0.991, +363
LiCu6 (R-3) -0.002, +365
LiGa2Cu4 (P1) -0.154, +378
Cu2Cl3 (Imm2) -0.547, +382
Cu2Cl3 (R-3c) -0.541, +388
Ga3Cu (Immm) -0.041, +392
Li2Ga3Cu7 (Fmmm) -0.176, +396
CuCl2 (C2/m) -0.626, +405
LiCu5 (C2/m) -0.004, +424
Cr2GaCu3 (P63/mmc) 0.095, +428
Ga4Cu (Ibam) -0.030, +432
Ga5Cu (I4/mcm) -0.032, +449
CrGa4 (Im-3m) -0.151, +453
LiGa2Cu3 (C2/m) -0.147, +473
LiGaCu3 (P-1) -0.148, +481
Li3Cu13 (Amm2) 0.004, +485
CrGa3 (P42/mnm) -0.102, +509
LiCu4 (I4/m) 0.000, +513
LiGa4Cu2 (P4/mmm) -0.175, +522
CrCl4 (P-31m) -0.853, +527
CrCl4 (P21/c) -0.849, +531
Li2Ga3Cu5 (C2/c) -0.146, +540
CrGa2 (P4/mmm) -0.077, +545
Cr4Ga11 (P-1) -0.068, +545
Li2GaCu6 (C2/m) -0.080, +555
LiGa2Cu2 (C2/c) -0.189, +555
LiCl2 (P-1) -1.330, +557
LiCuCl4 (P21/c) -0.899, +561
Li2Ga2Cu5 (C2/m) -0.134, +564
LiGa6Cu2 (P-3m1) -0.101, +569
Cr3Ga4 (C2/m) -0.064, +570
CrCl4 (P2/c) -0.803, +577
Ga (Cmce) 0.000, +578
Li2Ga3Cu4 (C2/m) -0.182, +581
LiGaCu2 (Fm-3m) -0.203, +584
CrGa3 (I4/mmm) -0.016, +594
Ga (I4/mmm) 0.017, +595
Ga (Cmcm) 0.020, +598
Ga (Cmcm) 0.021, +599
CrGa (R-3m) -0.042, +601
Cr2Ga (I4/mmm) -0.063, +602
Cr3Ga (Pm-3n) -0.059, +617
Li2Cu7 (R-3m) 0.062, +633
LiGa5Cu (P4/mmm) -0.139, +641
Li2GaCu5 (Pbam) -0.073, +641
LiCu3 (I4/mmm) 0.001, +643
LiCu3 (Pm-3m) 0.006, +648
LiCu3 (P63/mmc) 0.011, +652
Cr6Ga5 (P63/mmc) 0.011, +660
Li2Ga2Cu3 (C2/m) -0.196, +703
Li3Cu8 (P-1) 0.002, +703
LiGa2Cu (Cmcm) -0.224, +707
Li3Ga8Cu3 (Immm) -0.173, +708
Cr (Im-3m) 0.000, +709
CrGa (P4/mmm) 0.068, +711
Cr5Ga (Cmmm) 0.029, +716
Li2Ga8Cu (P4/mmm) -0.156, +731
Li3Ga9Cu2 (Immm) -0.180, +741
Li2Cu5 (C2/m) 0.040, +773
Li3Cu7 (C2/m) 0.010, +780
Li2Ga3Cu2 (C2/m) -0.199, +782
LiGa6 (P4/mmm) -0.075, +786
Li3Ga14 (R3m) -0.130, +798
Li3Ga2Cu4 (P-3m1) -0.184, +800
Li2GaCu3 (R-3m) -0.136, +817
LiCl3 (P21/m) -0.975, +828
Li2Ga7 (Cm) -0.189, +831
LiGaCu (P63/mmc) -0.217, +831
Cr (Pm-3n) 0.131, +841
Li13Ga21Cu6 (Im-3) -0.291, +846
LiGa4 (I4/mmm) -0.124, +852
LiCu2 (Fd-3m) -0.002, +854
Li3Ga4Cu2 (C2/m) -0.240, +872
Li3Ga11 (Immm) -0.129, +875
LiGa3 (Pm-3m) -0.185, +890
Li3Ga2Cu3 (R3m) -0.217, +891
Li2Ga3Cu (C2/c) -0.246, +899
Li4Cu7 (P1) 0.010, +943
Li3Ga7 (R-3m) -0.218, +957
Li2GaCu2 (C2/m) -0.164, +979
Li3Cu5 (Immm) 0.023, +986
LiGa2 (P63/mmc) -0.247, +994
Li2Ga2Cu (R-3m) -0.260, +998
Li3Ga2Cu2 (R-3m) -0.249, +1016
Li5Ga2Cu5 (C2/m) -0.135, +1031
Li2Cu3 (P-1) 0.008, +1035
Cr (Cmcm) 0.366, +1076
LiCl5 (Cm) -0.640, +1078
Li4Ga2Cu3 (C2/m) -0.178, +1092
Li3Ga5 (Cmmm) -0.232, +1092
Li5Cu7 (C2/m) 0.031, +1101
Li3Cu4 (R3) 0.013, +1114
Li4GaCu4 (I4/mmm) -0.077, +1129
Li2Ga3 (P4/m) -0.241, +1133
Li6Cu7 (R-3m) -0.007, +1178
Li4Cu5 (I4/mmm) 0.038, +1179
Li5Cu6 (P-1) 0.015, +1182
Li3Ga2Cu (I41/amd) -0.294, +1183
Li4Ga3Cu (P-4m2) -0.316, +1184
Li2GaCu (F-43m) -0.234, +1194
Li4Ga5 (C2/m) -0.260, +1202
Li5Ga6 (Cmmm) -0.271, +1212
LiGa (Fd-3m) -0.337, +1236
Li3GaCu2 (I41/amd) -0.128, +1252
LiCu (P63/mmc) 0.013, +1297
LiCu (I41/amd) 0.013, +1297
Li5Ga4 (P-3m1) -0.340, +1343
Li3Ga2 (R-3m) -0.328, +1444
Li5Cu4 (I4/mmm) 0.044, +1470
Li3GaCu (P21/m) -0.160, +1496
Li4Cu3 (I4/mmm) 0.045, +1512
Cl2 (Cmce) 0.000, +1548
Li3Cu2 (Fdd2) 0.043, +1584
Li2Ga (Cmcm) -0.299, +1605
Li8Cu5 (I-43m) 0.027, +1607
Cl2 (P42/ncm) 0.080, +1628
Li12GaCu6 (R-3) -0.001, +1651
Li6Ga2Cu (R-3m) -0.187, +1654
Li4GaCu (Cmcm) -0.138, +1670
Li9Ga4 (C2/m) -0.275, +1680
Li6GaCu2 (C2/m) -0.062, +1714
Li2Cu (Fmmm) 0.005, +1717
Li5Ga2 (R-3m) -0.255, +1744
Li8Ga3 (C2/m) -0.230, +1795
Li8Ga2Cu (C2/m) -0.138, +1834
Li8GaCu2 (C2/m) -0.054, +1866
Li3Ga (Fm-3m) -0.202, +1868
Li3Ga (I4/mmm) -0.196, +1874
Li6GaCu (P-6m2) -0.071, +1927
Li7Ga2 (P-3m1) -0.187, +1939
Li3Cu (P21/m) 0.033, +1959
Li4Ga (C2/m) -0.178, +1992
Li13Ga3 (Fd-3m) -0.169, +2026
Li4Cu (R-3m) 0.008, +2062
Li5Ga (C2/m) -0.137, +2099
Li13Cu3 (Amm2) 0.038, +2124
Li5Cu (Fmmm) 0.022, +2162
Li6Ga (Cmcm) -0.081, +2202
Li6Cu (P-1) 0.030, +2231
Li7Ga (Fm-3m) -0.084, +2235
Li14GaCu (Amm2) -0.034, +2249
Li13Cu2 (P-1) 0.031, +2256
Li8Ga (I4/mmm) -0.082, +2265
Li7Cu (C2/m) 0.025, +2272
Li8Cu (I4/mmm) 0.028, +2311
Li15Ga (P-6m2) -0.043, +2400
Li15Cu (P-6m2) 0.024, +2431
Li (P63/mmc) 0.000, +2568
Li (R-3m) 0.000, +2568
Li (Fm-3m) 0.001, +2568
Li (Im-3m) 0.002, +2570

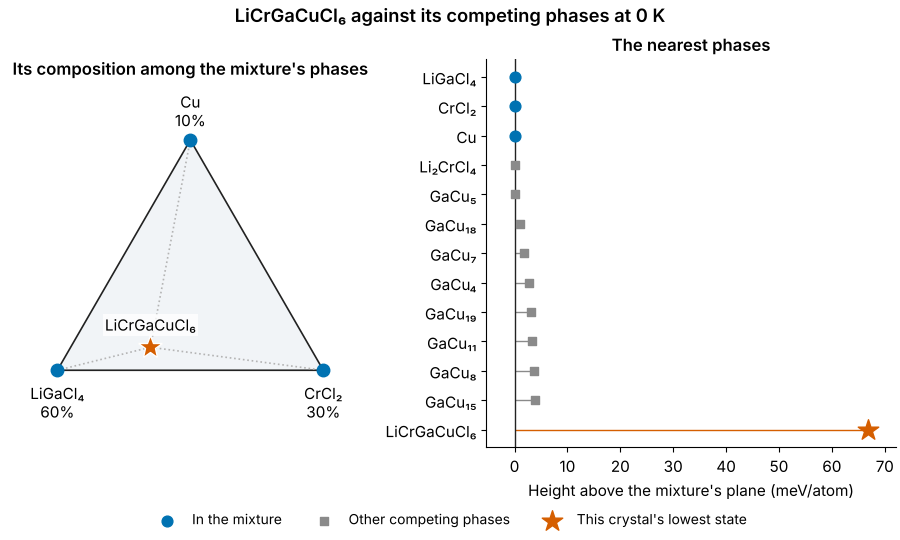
At 0 K the lowest state of LiCrGaCuCl6 lies 66.7 meV/atom above the lowest mixture of the competing phases that were tried, which by shares of the atoms is 60% LiGaCl4, 30% CrCl2 and 10% Cu. On the right, the lowest form of each nearby phase is set against a plane through the mixture's energies. With fewer phases than elements that plane isn't unique, so the other phases' heights depend on its choice.

## The polymorphs against temperature

A polymorph is one ordered structure, or one framework with all its orderings, and states of nearly the same structure count as one. Its free energy is its static energy, with the free energy of its own orderings if it has any, plus harmonic vibrations, which for a framework are interpolated between those of up to three orderings. The symmetry copies of a framework's lowest ordering don't count as entropy in it, though some may remain where its symmetry wasn't found. Polymorphs don't mix: at each temperature the crystal takes the one of lowest free energy. The harmonic estimate flatters floppy frameworks, above all when hot, and knows nothing of melting. Orderings are worked out for only a few frameworks at most, so any other polymorph has no entropy of mixing, and its free energy is an upper bound.

The polymorphs in order of free energy at 300 K, with the space group (at a tolerance of its own, so it can differ from the other tables') and the volume in Å³/atom of the lowest state, and the energy in meV per atom above the products: static, and then the free energy at 100, 300, 600 and 900 K:
F1, P1, 22.63: +66.8; +63.9, +60.9, +55.7, +88.8 (orderings of one framework)
S7, P1, 22.66: +67.3; +64.7, +61.1, +55.6, +89.8 (its lowest state is S2)
S4, P1, 22.67: +67.5; +65.0, +62.5, +58.7, +94.6
S5, P1, 22.68: +67.7; +65.1, +62.6, +58.5, +93.9
S21, P1, 22.85: +69.7; +66.6, +63.1, +57.8, +92.2
S6, P1, 22.66: +67.9; +65.5, +63.3, +59.9, +96.2
S19, P1, 22.41: +69.5; +66.5, +63.6, +59.1, +94.2
S12, P1, 22.51: +68.7; +66.0, +63.7, +59.9, +94.5
S11, P1, 22.52: +68.6; +65.9, +63.7, +60.2, +96.1
S23, P1, 22.42: +69.9; +66.9, +63.8, +59.1, +94.0
S52, P1, 23.14: +71.4; +68.0, +64.1, +58.0, +91.6
S13, P1, 22.73: +68.8; +66.3, +64.1, +60.6, +96.6
S15, P1, 22.75: +69.2; +66.7, +64.2, +60.5, +96.4
S18, P1, 22.52: +69.5; +66.8, +64.3, +60.5, +96.3
S86, P1, 23.09: +72.1; +68.8, +65.0, +59.1, +92.9
S40, P1, 22.71: +70.8; +68.0, +65.0, +60.5, +95.6
S114, P1, 23.10: +72.6; +69.5, +65.8, +60.2, +94.3
S443, P1, 23.05: +80.6; +78.8, +75.8, +71.8, +107.6 (vibrations borrowed from the most alike state)
S668, P-1, 22.35: +84.1; +82.1, +79.2, +75.2, +111.0 (vibrations borrowed from the most alike state)
S1301, P1, 23.45: +91.6; +86.8, +80.0, +69.6, +98.8 (soft modes, so its free energy is rough)
S981, P-1, 24.37: +88.2; +86.2, +82.9, +78.5, +113.9

Would LiCrGaCuCl6 split into other compounds? At each temperature in K, its lowest polymorph, that polymorph's free energy in meV per atom above the products', so that it splits where this is positive, and the reaction:
0 (static): S1, +66.7; LiCrGaCuCl6 → CrCl2 + LiGaCl4 + Cu
100: F1, +63.9; LiCrGaCuCl6 → LiGaCl4 + Cu + CrCl2
200: F1, +62.3; LiCrGaCuCl6 → LiGaCl4 + Cu + CrCl2
300: F1, +60.9; LiCrGaCuCl6 → LiGaCl4 + Cu + CrCl2
450: S7, +58.4; LiCrGaCuCl6 → LiGaCl4 + Cu + CrCl2
600: S7, +55.6; LiCrGaCuCl6 → LiGaCl4 + Cu + CrCl2
750: F1, +67.9; LiCrGaCuCl6 → LiCl + Cu + CrCl2 + GaCl3 (gas)
900: F1, +88.8; 2 LiCrGaCuCl6 → 2 Cu + CrCl2 + Li2CrCl4 + 2 GaCl3 (gas)

In this potential, at 100, 200, 300, 450 and 600 K LiCrGaCuCl6 is unstable, and would split into CrCl2, Cu and LiGaCl4; at 750 K it is unstable, and would split into CrCl2, Cu, LiCl and GaCl3 gas; at 900 K it is unstable, and would split into CrCl2, Cu, Li2CrCl4 and GaCl3 gas. The products are the lowest mixture of the competing phases at each temperature, as ordered harmonic solids or ideal gases at 1 bar. There are no liquids, so a temperature at which a gas appears is rough. They form no solid solutions, which flatters a hot crystal. Nothing here says how fast it would split. Among the products at 0 K, CrCl2 came from a known structure with an element swapped.

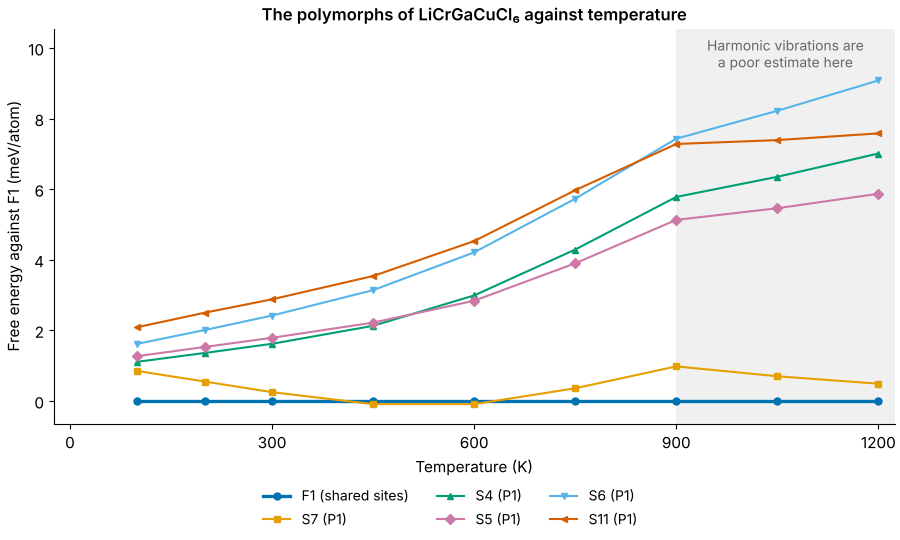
The free energies of the 6 polymorphs that come nearest to the lowest at some temperature up to 900 K, each with harmonic vibrations and any orderings of its own. The lowest is F1 from 100 to 300 K, S7 from 450 to 600 K and F1 from 750 to 900 K. The next is S7 at 300 K, 0.2 meV/atom higher, and S7 at 900 K, 1.0 meV/atom higher.

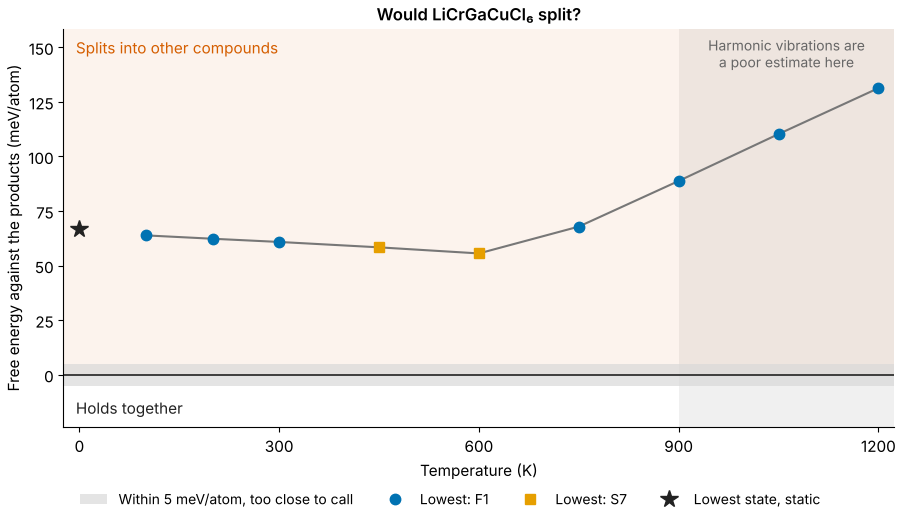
The free energy of the lowest polymorph against the lowest products at each temperature, in the learned potential with harmonic vibrations on both sides. It lies at +60.9 meV/atom at 300 K and +88.8 at 900 K. The products are CrCl2, Cu and LiGaCl4 at 300 K, and CrCl2, Cu, Li2CrCl4 and GaCl3 gas at 900 K. They form no solid solutions, and nothing is allowed to melt.
